# Thermal conductivity of the lattice: In4TeCl16, polymorph S8

The DFT runs are in VASP (r²SCAN+rVV10).

The nominal charges in In4TeCl16 are In +3, Te +4 and Cl -1.

The phonons here are calculated in the learned interatomic potential that was used for the structure search.

Phonons carry heat in two ways. Each mode travels as a particle until it is scattered, which gives κ = Σ c·v·v·τ/V from its heat capacity c, group velocity v and lifetime τ. Where branches lie closer together than their widths, heat also passes between them like a wave. That second part, the coherence, comes from the terms of the Green–Kubo formula that join two different branches at one wave vector, each weighted by a Lorentzian of their difference in frequency with the sum of their widths. It is negligible in simple crystals, but its share grows with temperature, and it can dominate in large or soft cells. Both need the modes' widths, and so the cubic part of the energy.

## Polymorph S8

The structure (42 atoms in the primitive cell) is at rest in the potential, and its harmonic constants come from a supercell of 1512 atoms.

### How anharmonic it is

Six supercells were drawn at each temperature from the harmonic phonons' own distribution of displacements, with zero-point motion and without modes under 0.3 THz. The measure is the rms of the force that the harmonic constants miss, over the rms of the whole force. The test's supercell is smaller than the phonons', and has harmonic constants of its own. Perturbation theory is taken here to be rough where that passes 0.4.

| T (K) | All atoms | Cl | In | Te |
| --- | --- | --- | --- | --- |
| 100 | 0.195 | 0.190 | 0.192 | 0.220 |
| 300 | 0.337 | 0.339 | 0.278 | 0.448 |
| 600 | 0.467 | 0.467 | 0.412 | 0.605 |

### Third-order force constants

Each atom of the primitive cell was moved by ±0.03 Å along each axis, together with each atom within 6.69 Å of it, in a supercell of 168 atoms. That took 70,488 supercells. From the force F on a third atom, Φ = −[F(+,+) − F(+,−) − F(−,+) + F(−,−)]/(4h²), where h is the step. The constants were kept for the 46,920 ordered sets of three atoms, the first in the primitive cell, that all lie within that range of one another. They should not depend on the order of the three, and averaging over the orders changed them by 0.67%. They should also sum to zero over any one atom, since moving the whole crystal costs nothing. The cut-off breaks that rule slightly, and restoring it changed them by 0.77%.

### Widths

A mode decays into two others, or merges with one, at a rate given by the golden rule, and its width is that rate over 2π. The sum runs over a mesh of 80 wave vectors, of which 30 are distinct, with tetrahedra for the conservation of energy. Natural isotopes add a width that doesn't depend on temperature. Widths here are full widths in THz, and a lifetime is τ = 1/(2π × width). These are the optical modes at Γ. The rule fails for a mode that is wider than its frequency, and overstates the isotopes' width in a flat branch. No separate long-range electric term is added to the phonons, so the splitting of longitudinal from transverse optical modes is missing at Γ and rough near it.

| Mode | THz | Width at 100 K | 300 K | 600 K | From isotopes | Lifetime at 300 K (ps) |
| --- | --- | --- | --- | --- | --- | --- |
| 4 | 0.48 | 0.0346 | 0.1051 | 0.2105 | 0.0000 | 1.51 |
| 5 | 0.52 | 0.0114 | 0.0348 | 0.0699 | 0.0000 | 4.57 |
| 6 | 0.53 | 0.0566 | 0.1720 | 0.3446 | 0.0000 | 0.925 |
| 7 | 0.55 | 0.0122 | 0.0373 | 0.0747 | 0.0000 | 4.27 |
| 8 | 0.86 | 0.0528 | 0.1716 | 0.3467 | 0.0002 | 0.927 |
| 9 | 0.92 | 0.0125 | 0.0392 | 0.0789 | 0.0000 | 4.05 |
| 10 | 0.97 | 0.0305 | 0.0936 | 0.1876 | 0.0004 | 1.69 |
| 11 | 1.09 | 0.0151 | 0.0477 | 0.0959 | 0.0001 | 3.33 |
| 12 | 1.14 | 0.0779 | 0.2500 | 0.5039 | 0.0003 | 0.636 |
| 13 | 1.14 | 0.0164 | 0.0509 | 0.1022 | 0.0001 | 3.12 |
| 14 | 1.25 | 0.0380 | 0.1205 | 0.2425 | 0.0002 | 1.32 |
| 15 | 1.33 | 0.0167 | 0.0544 | 0.1101 | 0.0001 | 2.92 |
| 16 | 1.47 | 0.0226 | 0.0742 | 0.1502 | 0.0001 | 2.14 |
| 17 | 1.49 | 0.0289 | 0.0941 | 0.1902 | 0.0001 | 1.69 |
| 18 | 1.52 | 0.0124 | 0.0469 | 0.0967 | 0.0001 | 3.39 |
| 19 | 1.55 | 0.0390 | 0.1230 | 0.2473 | 0.0010 | 1.28 |
| 20 | 1.65 | 0.0997 | 0.3054 | 0.6122 | 0.0018 | 0.518 |
| 21 | 1.94 | 0.1226 | 0.3787 | 0.7597 | 0.0015 | 0.419 |
| 22 | 2.01 | 0.2956 | 0.8858 | 1.7716 | 0.0033 | 0.179 |
| 23 | 2.02 | 0.0162 | 0.0693 | 0.1448 | 0.0001 | 2.29 |
| 24 | 2.02 | 0.0138 | 0.0623 | 0.1308 | 0.0001 | 2.55 |
| 25 | 2.40 | 0.0661 | 0.2001 | 0.4009 | 0.0033 | 0.782 |
| 26 | 2.46 | 0.0221 | 0.0755 | 0.1537 | 0.0041 | 2.00 |
| 27 | 2.47 | 0.0187 | 0.0685 | 0.1405 | 0.0042 | 2.19 |
| 28 | 2.53 | 0.0241 | 0.0805 | 0.1632 | 0.0024 | 1.92 |
| 29 | 2.56 | 0.0138 | 0.0511 | 0.1050 | 0.0006 | 3.08 |
| 30 | 2.57 | 0.0400 | 0.1279 | 0.2579 | 0.0013 | 1.23 |
| 31 | 2.59 | 0.0301 | 0.1010 | 0.2048 | 0.0036 | 1.52 |
| 32 | 2.62 | 0.0138 | 0.0514 | 0.1056 | 0.0009 | 3.04 |
| 33 | 2.65 | 0.0203 | 0.0689 | 0.1398 | 0.0024 | 2.23 |
| 34 | 2.65 | 0.0940 | 0.2850 | 0.5710 | 0.0036 | 0.552 |
| 35 | 2.76 | 0.0127 | 0.0441 | 0.0898 | 0.0040 | 3.31 |
| 36 | 2.77 | 0.0170 | 0.0590 | 0.1200 | 0.0033 | 2.55 |
| 37 | 2.87 | 0.0340 | 0.1268 | 0.2607 | 0.0061 | 1.20 |
| 38 | 2.94 | 0.0534 | 0.1766 | 0.3579 | 0.0037 | 0.883 |
| 39 | 2.95 | 0.0193 | 0.0666 | 0.1357 | 0.0113 | 2.04 |
| 40 | 2.96 | 0.0312 | 0.1168 | 0.2402 | 0.0047 | 1.31 |
| 41 | 2.98 | 0.0140 | 0.0452 | 0.0912 | 0.0024 | 3.35 |
| 42 | 2.99 | 0.0300 | 0.1001 | 0.2031 | 0.0021 | 1.56 |
| 43 | 3.04 | 0.0102 | 0.0339 | 0.0688 | 0.0021 | 4.42 |
| 44 | 3.10 | 0.0715 | 0.2341 | 0.4733 | 0.0051 | 0.665 |
| 45 | 3.28 | 0.0138 | 0.0484 | 0.0988 | 0.0010 | 3.22 |
| 46 | 3.30 | 0.0160 | 0.0566 | 0.1155 | 0.0016 | 2.73 |
| 47 | 3.34 | 0.0178 | 0.0605 | 0.1229 | 0.0039 | 2.47 |
| 48 | 3.44 | 0.0223 | 0.0786 | 0.1603 | 0.0063 | 1.87 |
| 49 | 3.54 | 0.0264 | 0.0997 | 0.2052 | 0.0053 | 1.52 |
| 50 | 3.56 | 0.0239 | 0.0936 | 0.1934 | 0.0078 | 1.57 |
| 51 | 3.57 | 0.0310 | 0.1162 | 0.2389 | 0.0058 | 1.30 |
| 52 | 3.58 | 0.0258 | 0.0952 | 0.1953 | 0.0051 | 1.59 |
| 53 | 3.68 | 0.0367 | 0.1197 | 0.2419 | 0.0034 | 1.29 |
| 54 | 3.74 | 0.0253 | 0.0874 | 0.1779 | 0.0019 | 1.78 |
| 55 | 3.74 | 0.0947 | 0.2974 | 0.5980 | 0.0064 | 0.524 |
| 56 | 3.91 | 0.0693 | 0.2150 | 0.4324 | 0.0036 | 0.728 |
| 57 | 4.02 | 0.0198 | 0.0664 | 0.1346 | 0.0006 | 2.38 |
| 58 | 4.02 | 0.0167 | 0.0570 | 0.1159 | 0.0006 | 2.76 |
| 59 | 4.03 | 0.0186 | 0.0638 | 0.1296 | 0.0005 | 2.48 |
| 60 | 4.03 | 0.0200 | 0.0680 | 0.1379 | 0.0007 | 2.32 |
| 61 | 4.17 | 0.0254 | 0.0898 | 0.1829 | 0.0009 | 1.75 |
| 62 | 4.21 | 0.0250 | 0.0879 | 0.1792 | 0.0008 | 1.79 |
| 63 | 4.25 | 0.0363 | 0.1074 | 0.2148 | 0.0224 | 1.23 |
| 64 | 4.36 | 0.0380 | 0.1263 | 0.2559 | 0.0054 | 1.21 |
| 65 | 4.40 | 0.1449 | 0.4539 | 0.9132 | 0.0167 | 0.338 |
| 66 | 4.45 | 0.0462 | 0.1618 | 0.3300 | 0.0043 | 0.958 |
| 67 | 4.46 | 0.1003 | 0.3082 | 0.6189 | 0.0068 | 0.505 |
| 68 | 4.48 | 0.0992 | 0.3033 | 0.6087 | 0.0277 | 0.481 |
| 69 | 4.57 | 0.0384 | 0.1099 | 0.2189 | 0.0017 | 1.43 |
| 70 | 5.43 | 0.0724 | 0.2551 | 0.5210 | 0.0164 | 0.586 |
| 71 | 5.46 | 0.0821 | 0.2816 | 0.5734 | 0.0164 | 0.534 |
| 72 | 5.47 | 0.0837 | 0.2734 | 0.5537 | 0.0132 | 0.555 |
| 73 | 5.47 | 0.0749 | 0.2607 | 0.5317 | 0.0138 | 0.580 |
| 74 | 5.54 | 0.0875 | 0.2947 | 0.5989 | 0.0094 | 0.523 |
| 75 | 5.61 | 0.1071 | 0.3262 | 0.6550 | 0.0038 | 0.482 |
| 76 | 5.65 | 0.0722 | 0.2386 | 0.4839 | 0.0027 | 0.659 |
| 77 | 5.81 | 0.0923 | 0.3133 | 0.6363 | 0.0059 | 0.499 |
| 78 | 5.87 | 0.0752 | 0.2624 | 0.5346 | 0.0075 | 0.590 |
| 79 | 6.49 | 0.0822 | 0.2701 | 0.5463 | 0.0105 | 0.567 |
| 80 | 6.50 | 0.0912 | 0.3024 | 0.6124 | 0.0129 | 0.505 |
| 81 | 6.61 | 0.0730 | 0.2412 | 0.4884 | 0.0106 | 0.632 |
| 82 | 6.65 | 0.0678 | 0.2146 | 0.4325 | 0.0110 | 0.706 |
| 83 | 6.84 | 0.0990 | 0.3015 | 0.6053 | 0.0081 | 0.514 |
| 84 | 6.85 | 0.1277 | 0.3838 | 0.7695 | 0.0083 | 0.406 |
| 85 | 6.99 | 0.1485 | 0.4522 | 0.9076 | 0.0097 | 0.345 |
| 86 | 7.07 | 0.0921 | 0.2668 | 0.5326 | 0.0130 | 0.569 |
| 87 | 7.07 | 0.2260 | 0.6895 | 1.3834 | 0.0163 | 0.226 |
| 88 | 7.19 | 0.0510 | 0.1557 | 0.3124 | 0.0076 | 0.975 |
| 89 | 7.20 | 0.0950 | 0.2816 | 0.5633 | 0.0109 | 0.544 |
| 90 | 7.24 | 0.0564 | 0.1841 | 0.3720 | 0.0153 | 0.798 |
| 91 | 7.28 | 0.0500 | 0.1579 | 0.3180 | 0.0083 | 0.958 |
| 92 | 7.32 | 0.0511 | 0.1591 | 0.3199 | 0.0129 | 0.925 |
| 93 | 7.35 | 0.0715 | 0.2195 | 0.4408 | 0.0082 | 0.699 |
| 94 | 7.57 | 0.1973 | 0.5337 | 1.0564 | 0.0174 | 0.289 |
| 95 | 7.85 | 0.0989 | 0.2786 | 0.5540 | 0.0341 | 0.509 |
| 96 | 7.86 | 0.0963 | 0.2627 | 0.5202 | 0.0188 | 0.565 |
| 97 | 7.86 | 0.1005 | 0.2811 | 0.5586 | 0.0646 | 0.460 |
| 98 | 7.89 | 0.1197 | 0.3235 | 0.6399 | 0.0149 | 0.470 |
| 99 | 7.90 | 0.1496 | 0.4020 | 0.7947 | 0.0109 | 0.385 |
| 100 | 8.03 | 0.2475 | 0.6763 | 1.3386 | 0.1378 | 0.196 |
| 101 | 8.11 | 0.1119 | 0.3045 | 0.6028 | 0.0265 | 0.481 |
| 102 | 8.12 | 0.0976 | 0.2559 | 0.5044 | 0.0059 | 0.608 |
| 103 | 8.18 | 0.1675 | 0.4547 | 0.8998 | 0.0685 | 0.304 |
| 104 | 8.29 | 0.0888 | 0.2305 | 0.4535 | 0.0126 | 0.655 |
| 105 | 8.34 | 0.1335 | 0.3398 | 0.6672 | 0.0195 | 0.443 |
| 106 | 8.40 | 0.1225 | 0.3118 | 0.6121 | 0.0762 | 0.410 |
| 107 | 8.50 | 0.0772 | 0.1929 | 0.3780 | 0.0595 | 0.631 |
| 108 | 8.53 | 0.0531 | 0.1340 | 0.2627 | 0.0448 | 0.890 |
| 109 | 8.53 | 0.0622 | 0.1564 | 0.3066 | 0.0569 | 0.746 |
| 110 | 8.57 | 0.1017 | 0.2562 | 0.5022 | 0.0359 | 0.545 |
| 111 | 8.58 | 0.0635 | 0.1605 | 0.3148 | 0.0637 | 0.710 |
| 112 | 8.59 | 0.0620 | 0.1570 | 0.3080 | 0.0270 | 0.865 |
| 113 | 8.75 | 0.0967 | 0.2418 | 0.4737 | 0.0183 | 0.612 |
| 114 | 8.76 | 0.0619 | 0.1557 | 0.3053 | 0.0262 | 0.875 |
| 115 | 8.85 | 0.1312 | 0.3227 | 0.6308 | 0.0421 | 0.436 |
| 116 | 8.86 | 0.1218 | 0.2997 | 0.5858 | 0.0376 | 0.472 |
| 117 | 8.92 | 0.1316 | 0.3245 | 0.6345 | 0.0640 | 0.410 |
| 118 | 8.92 | 0.1113 | 0.2737 | 0.5350 | 0.0834 | 0.446 |
| 119 | 8.93 | 0.1198 | 0.2964 | 0.5797 | 0.0118 | 0.516 |
| 120 | 8.99 | 0.1262 | 0.3087 | 0.6030 | 0.0431 | 0.452 |
| 121 | 9.00 | 0.1156 | 0.2867 | 0.5609 | 0.0347 | 0.495 |
| 122 | 9.36 | 0.0796 | 0.1952 | 0.3812 | 0.0001 | 0.815 |
| 123 | 10.85 | 0.0355 | 0.1093 | 0.2194 | 0.0196 | 1.23 |
| 124 | 11.19 | 0.0212 | 0.0541 | 0.1061 | 0.0578 | 1.42 |
| 125 | 11.20 | 0.0175 | 0.0408 | 0.0791 | 0.0174 | 2.73 |
| 126 | 11.25 | 0.0202 | 0.0544 | 0.1073 | 0.4190 | 0.336 |

Over the whole mesh at 300 K, with the branches numbered by frequency and the means weighted by heat capacity:

| Branch | Mean THz | Heat capacity (kJ/(m³ K)) | Mean speed (km/s) | Mean width (THz) | Particle conductivity (mW/(m K)) |
| --- | --- | --- | --- | --- | --- |
| 1 | 0.45 | 10.8 | 0.910 | 0.0715 | 30.1 |
| 2 | 0.60 | 11.0 | 1.078 | 0.0716 | 39.8 |
| 3 | 0.74 | 11.0 | 1.054 | 0.0573 | 19.5 |
| 4 | 0.82 | 11.2 | 0.709 | 0.0664 | 5.7 |
| 5 | 0.89 | 11.2 | 0.848 | 0.0443 | 14.5 |
| 6 | 0.95 | 11.2 | 0.678 | 0.0698 | 7.1 |
| 7 | 1.01 | 11.2 | 0.772 | 0.0710 | 9.6 |
| 8 | 1.07 | 11.1 | 0.597 | 0.0944 | 3.4 |
| 9 | 1.13 | 11.1 | 0.754 | 0.1040 | 10.3 |
| 10 | 1.18 | 11.1 | 0.645 | 0.0999 | 6.4 |
| 11 | 1.23 | 11.1 | 0.668 | 0.0853 | 6.9 |
| 12 | 1.28 | 11.1 | 0.613 | 0.1007 | 5.9 |
| 13 | 1.33 | 11.1 | 0.498 | 0.1113 | 2.8 |
| 14 | 1.39 | 11.1 | 0.734 | 0.1177 | 12.1 |
| 15 | 1.46 | 11.1 | 0.495 | 0.1005 | 3.3 |
| 16 | 1.54 | 11.1 | 0.515 | 0.1191 | 5.2 |
| 17 | 1.59 | 11.1 | 0.516 | 0.1012 | 5.9 |
| 18 | 1.65 | 11.1 | 0.394 | 0.1508 | 1.4 |
| 19 | 1.70 | 11.1 | 0.577 | 0.1065 | 5.0 |
| 20 | 1.74 | 11.1 | 0.421 | 0.1856 | 2.3 |
| 21 | 1.84 | 11.1 | 0.667 | 0.2297 | 11.1 |
| 22 | 1.89 | 11.1 | 0.585 | 0.1998 | 7.3 |
| 23 | 2.00 | 11.1 | 0.882 | 0.1046 | 21.7 |
| 24 | 2.03 | 11.1 | 0.752 | 0.1539 | 20.3 |
| 25 | 2.21 | 11.1 | 0.964 | 0.0741 | 18.4 |
| 26 | 2.24 | 11.1 | 0.938 | 0.1310 | 18.9 |
| 27 | 2.39 | 11.0 | 0.238 | 0.0818 | 1.0 |
| 28 | 2.42 | 11.0 | 0.349 | 0.0674 | 2.0 |
| 29 | 2.46 | 11.0 | 0.263 | 0.0861 | 1.4 |
| 30 | 2.49 | 11.0 | 0.270 | 0.0865 | 1.2 |
| 31 | 2.53 | 11.0 | 0.370 | 0.1501 | 1.7 |
| 32 | 2.60 | 11.0 | 0.181 | 0.1637 | 0.2 |
| 33 | 2.63 | 11.0 | 0.300 | 0.1754 | 1.3 |
| 34 | 2.66 | 11.0 | 0.162 | 0.1712 | 0.2 |
| 35 | 2.72 | 11.0 | 0.289 | 0.1399 | 0.7 |
| 36 | 2.75 | 11.0 | 0.280 | 0.1142 | 0.6 |
| 37 | 2.86 | 11.0 | 0.110 | 0.1323 | 0.1 |
| 38 | 2.88 | 11.0 | 0.151 | 0.1240 | 0.2 |
| 39 | 2.91 | 11.0 | 0.173 | 0.1131 | 0.3 |
| 40 | 2.93 | 11.0 | 0.126 | 0.0964 | 0.1 |
| 41 | 2.96 | 11.0 | 0.163 | 0.1053 | 0.2 |
| 42 | 3.02 | 11.0 | 0.354 | 0.1413 | 2.4 |
| 43 | 3.07 | 11.0 | 0.662 | 0.0859 | 5.4 |
| 44 | 3.14 | 10.9 | 0.526 | 0.2108 | 3.8 |
| 45 | 3.29 | 10.9 | 0.555 | 0.0828 | 4.2 |
| 46 | 3.33 | 10.9 | 0.609 | 0.0922 | 5.5 |
| 47 | 3.42 | 10.9 | 0.386 | 0.0710 | 1.8 |
| 48 | 3.45 | 10.9 | 0.445 | 0.0763 | 1.8 |
| 49 | 3.49 | 10.9 | 0.422 | 0.0852 | 2.0 |
| 50 | 3.52 | 10.9 | 0.473 | 0.0796 | 2.3 |
| 51 | 3.60 | 10.9 | 0.422 | 0.1363 | 1.8 |
| 52 | 3.64 | 10.9 | 0.755 | 0.0924 | 5.1 |
| 53 | 3.68 | 10.9 | 0.703 | 0.1259 | 4.6 |
| 54 | 3.73 | 10.8 | 0.876 | 0.0929 | 6.0 |
| 55 | 3.81 | 10.8 | 0.543 | 0.1384 | 2.7 |
| 56 | 3.91 | 10.8 | 0.396 | 0.1458 | 1.3 |
| 57 | 3.97 | 10.8 | 0.563 | 0.0916 | 2.7 |
| 58 | 4.01 | 10.8 | 0.474 | 0.0904 | 1.8 |
| 59 | 4.05 | 10.8 | 0.435 | 0.0995 | 1.5 |
| 60 | 4.09 | 10.8 | 0.363 | 0.1265 | 1.1 |
| 61 | 4.20 | 10.8 | 0.384 | 0.1707 | 1.1 |
| 62 | 4.25 | 10.8 | 0.291 | 0.1741 | 0.5 |
| 63 | 4.31 | 10.7 | 0.230 | 0.1472 | 0.3 |
| 64 | 4.38 | 10.7 | 0.195 | 0.1668 | 0.2 |
| 65 | 4.42 | 10.7 | 0.176 | 0.2234 | 0.1 |
| 66 | 4.46 | 10.7 | 0.120 | 0.2370 | 0.1 |
| 67 | 4.50 | 10.7 | 0.100 | 0.2143 | 0.0 |
| 68 | 4.53 | 10.7 | 0.069 | 0.2003 | 0.0 |
| 69 | 4.85 | 10.6 | 0.652 | 0.3776 | 0.9 |
| 70 | 5.24 | 10.5 | 0.570 | 0.3031 | 0.9 |
| 71 | 5.32 | 10.5 | 0.662 | 0.2958 | 1.2 |
| 72 | 5.39 | 10.5 | 0.581 | 0.2963 | 0.9 |
| 73 | 5.45 | 10.5 | 0.468 | 0.2896 | 0.6 |
| 74 | 5.51 | 10.5 | 0.604 | 0.3026 | 0.8 |
| 75 | 5.85 | 10.4 | 1.150 | 0.2971 | 2.8 |
| 76 | 5.90 | 10.4 | 1.165 | 0.3106 | 2.8 |
| 77 | 6.16 | 10.3 | 1.236 | 0.3107 | 3.6 |
| 78 | 6.21 | 10.3 | 1.363 | 0.3067 | 4.4 |
| 79 | 6.54 | 10.2 | 0.670 | 0.2953 | 1.1 |
| 80 | 6.59 | 10.2 | 0.843 | 0.3106 | 1.6 |
| 81 | 6.66 | 10.2 | 0.732 | 0.3121 | 1.2 |
| 82 | 6.71 | 10.2 | 0.693 | 0.3104 | 1.0 |
| 83 | 6.85 | 10.1 | 0.464 | 0.2840 | 0.5 |
| 84 | 6.91 | 10.1 | 0.587 | 0.2952 | 0.7 |
| 85 | 7.00 | 10.1 | 0.562 | 0.2774 | 0.8 |
| 86 | 7.05 | 10.1 | 0.570 | 0.3104 | 0.7 |
| 87 | 7.15 | 10.0 | 0.322 | 0.5092 | 0.2 |
| 88 | 7.23 | 10.0 | 0.280 | 0.2553 | 0.2 |
| 89 | 7.28 | 10.0 | 0.230 | 0.2723 | 0.1 |
| 90 | 7.34 | 10.0 | 0.266 | 0.2888 | 0.2 |
| 91 | 7.42 | 9.9 | 0.267 | 0.2975 | 0.2 |
| 92 | 7.56 | 9.9 | 0.444 | 0.3586 | 0.5 |
| 93 | 7.74 | 9.9 | 0.558 | 0.2796 | 1.6 |
| 94 | 7.81 | 9.8 | 0.173 | 0.3080 | 0.2 |
| 95 | 7.83 | 9.8 | 0.123 | 0.3171 | 0.0 |
| 96 | 7.85 | 9.8 | 0.137 | 0.3077 | 0.1 |
| 97 | 7.89 | 9.8 | 0.249 | 0.2920 | 0.2 |
| 98 | 7.94 | 9.8 | 0.322 | 0.2747 | 0.5 |
| 99 | 8.02 | 9.8 | 0.367 | 0.4663 | 0.4 |
| 100 | 8.11 | 9.7 | 0.276 | 0.4120 | 0.2 |
| 101 | 8.21 | 9.7 | 0.400 | 0.3383 | 0.4 |
| 102 | 8.27 | 9.7 | 0.484 | 0.3048 | 0.5 |
| 103 | 8.33 | 9.7 | 0.444 | 0.2937 | 1.0 |
| 104 | 8.38 | 9.6 | 0.316 | 0.2905 | 0.3 |
| 105 | 8.41 | 9.6 | 0.300 | 0.2855 | 0.3 |
| 106 | 8.44 | 9.6 | 0.187 | 0.2776 | 0.1 |
| 107 | 8.47 | 9.6 | 0.224 | 0.2648 | 0.2 |
| 108 | 8.51 | 9.6 | 0.163 | 0.2410 | 0.1 |
| 109 | 8.53 | 9.6 | 0.130 | 0.2593 | 0.0 |
| 110 | 8.54 | 9.6 | 0.128 | 0.2615 | 0.0 |
| 111 | 8.56 | 9.6 | 0.133 | 0.2550 | 0.0 |
| 112 | 8.60 | 9.6 | 0.304 | 0.3300 | 0.2 |
| 113 | 8.66 | 9.5 | 0.347 | 0.3308 | 0.3 |
| 114 | 8.71 | 9.5 | 0.483 | 0.3517 | 0.6 |
| 115 | 8.78 | 9.5 | 0.347 | 0.3691 | 0.2 |
| 116 | 8.81 | 9.5 | 0.260 | 0.3832 | 0.1 |
| 117 | 8.86 | 9.5 | 0.259 | 0.3895 | 0.1 |
| 118 | 8.89 | 9.5 | 0.280 | 0.3840 | 0.2 |
| 119 | 8.96 | 9.4 | 0.166 | 0.3779 | 0.1 |
| 120 | 8.99 | 9.4 | 0.213 | 0.3830 | 0.1 |
| 121 | 9.05 | 9.4 | 0.308 | 0.3410 | 0.4 |
| 122 | 9.11 | 9.4 | 0.553 | 0.3298 | 0.8 |
| 123 | 10.88 | 8.7 | 0.086 | 0.4453 | 0.0 |
| 124 | 11.04 | 8.7 | 0.371 | 0.1247 | 0.7 |
| 125 | 11.24 | 8.6 | 0.115 | 0.5908 | 0.0 |
| 126 | 11.29 | 8.6 | 0.196 | 0.4480 | 0.1 |

The heat capacity comes to 1.31 MJ/(m³ K), and the last column to 0.405 W/(m K). The mean mode moves at 0.47 km/s and has a width of 0.21 THz, against a mean spacing between branches of 11.37/126 = 0.090 THz. Weighted by the particle conductivity, the median speed is 1.58 km/s, the median lifetime 3.2 ps and the median mean free path 5.0 nm.

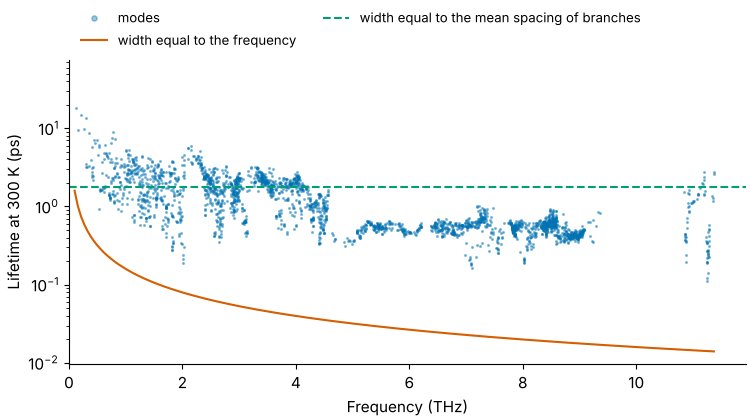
The lifetimes at 300 K of 2,500 modes of S8, picked at random from the mesh's distinct wave vectors. Modes below the dashed line overlap their neighbours, as do some above it where branches crowd. Below the solid line a mode would hardly oscillate, and none of those drawn lies there.

### The conductivity

Conductivities are in W/(m K). x, y and z are the Cartesian axes in which the conventional cell's unit vectors are a = (1.000, 0.000, 0.000), b = (0.000, 1.000, 0.000), c = (−0.076, 0.000, 0.997).

| T (K) | xx | yy | zz | yz | xz | xy | Mean as particles | Mean between branches | Mean in total | Width ÷ frequency, capped at 100%, mean by heat capacity |
| --- | --- | --- | --- | --- | --- | --- | --- | --- | --- | --- |
| 50 | 0.199 | 3.117 | 3.321 | 0.000 | −0.229 | 0.000 | 2.108 | 0.104 | 2.212 | 0.9% |
| 100 | 0.153 | 1.879 | 2.046 | 0.000 | −0.139 | 0.000 | 1.175 | 0.184 | 1.359 | 1.7% |
| 150 | 0.150 | 1.384 | 1.517 | 0.000 | −0.099 | 0.000 | 0.798 | 0.219 | 1.017 | 2.4% |
| 200 | 0.152 | 1.126 | 1.237 | 0.000 | −0.077 | 0.000 | 0.603 | 0.235 | 0.838 | 3.2% |
| 300 | 0.156 | 0.860 | 0.946 | 0.000 | −0.054 | 0.000 | 0.405 | 0.249 | 0.654 | 4.7% |
| 400 | 0.162 | 0.723 | 0.797 | 0.000 | −0.041 | 0.000 | 0.305 | 0.256 | 0.561 | 6.3% |
| 500 | 0.169 | 0.640 | 0.707 | 0.000 | −0.032 | 0.000 | 0.245 | 0.261 | 0.505 | 7.8% |
| 600 | 0.175 | 0.585 | 0.648 | 0.000 | −0.026 | 0.000 | 0.204 | 0.265 | 0.469 | 9.3% |
| 750 | 0.185 | 0.531 | 0.590 | 0.000 | −0.019 | 0.000 | 0.164 | 0.272 | 0.435 | 11.7% |
| 900 | 0.195 | 0.495 | 0.552 | 0.000 | −0.014 | 0.000 | 0.136 | 0.278 | 0.414 | 14.0% |

At 300 K the principal values are 0.153, 0.860 and 0.950, and the terms between branches give 38% of the mean. From 300 to 600 K the mean goes as T to the power −0.48, where particles with a classical heat capacity would give −1. The value at 50 K hangs on few modes, and is the least sure.

With the heat capacity C, the mean conductivity gives the diffusivity κ/C, which sets how fast a change of temperature spreads, and the effusivity √(κC), which sets how much heat a surface takes up.

| T (K) | κ (W/(m K)) | C (MJ/(m³ K)) | Diffusivity (mm²/s) | Effusivity (W √s/(m² K)) |
| --- | --- | --- | --- | --- |
| 100 | 1.36 | 0.889 | 1.53 | 1100 |
| 300 | 0.654 | 1.31 | 0.497 | 930 |
| 600 | 0.469 | 1.38 | 0.340 | 810 |

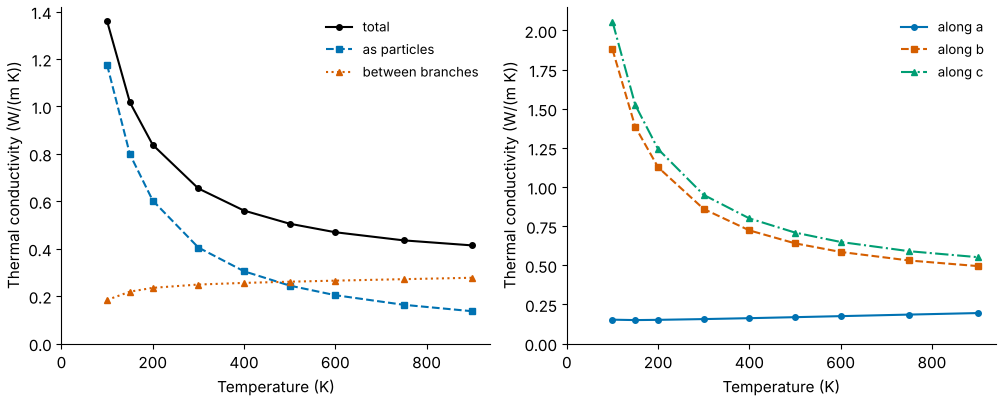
The lattice's thermal conductivity of S8, from the first run (on a mesh, with Lorentzian lines), as the mean over directions with its two parts (left), and in total along the conventional cell's axes (right).

### Which phonons carry it

| Frequency (THz) | Particle conductivity at 300 K (mW/(m K)) |
| --- | --- |
| 0.00 to 0.57 | 68.3 |
| 0.57 to 1.14 | 73.0 |
| 1.14 to 1.71 | 50.4 |
| 1.71 to 2.27 | 81.2 |
| 2.27 to 2.84 | 32.8 |
| 2.84 to 3.41 | 24.4 |
| 3.41 to 3.98 | 29.2 |
| 3.98 to 4.55 | 7.2 |
| 4.55 to 5.12 | 1.0 |
| 5.12 to 5.68 | 5.0 |
| 5.68 to 6.25 | 10.9 |
| 6.25 to 6.82 | 7.2 |
| 6.82 to 7.39 | 3.4 |
| 7.39 to 7.96 | 3.2 |
| 7.96 to 8.53 | 3.7 |
| 8.53 to 9.10 | 2.3 |
| 9.10 to 9.66 | 0.9 |
| 9.66 to 10.23 | 0.0 |
| 10.23 to 10.80 | 0.0 |
| 10.80 to 11.37 | 0.9 |

| Mean free path up to (nm) | Share of the particle conductivity |
| --- | --- |
| 0.12 | 0.3% |
| 0.24 | 1.1% |
| 0.48 | 4.3% |
| 0.96 | 11.8% |
| 1.9 | 24.0% |
| 3.9 | 42.8% |
| 7.7 | 65.9% |
| 15 | 90.0% |
| 31 | 96.6% |

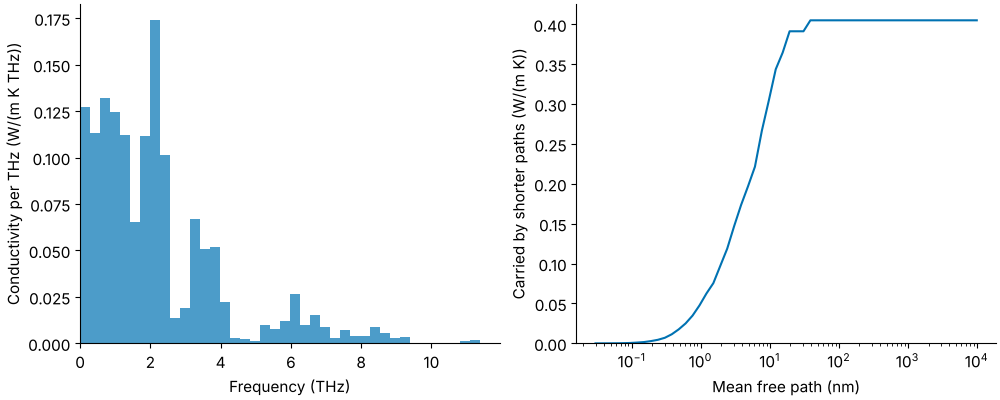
Which phonons of S8 carry the particle part of the conductivity at 300 K, by frequency (left) and accumulated over mean free path (right). Half of it comes from under 1.8 THz, and half from paths shorter than 5.0 nm.

Walls a distance L apart add a rate of about v/L to each mode. This is the mean conductivity with them, taking the terms between branches as unchanged, beside that of an isotopically pure crystal.

| T (K) | Large crystal | L = 10 nm | L = 30 nm | L = 100 nm | L = 1,000 nm | No isotopes |
| --- | --- | --- | --- | --- | --- | --- |
| 100 | 1.36 | 0.657 | 0.917 | 1.15 | 1.33 | 1.40 |
| 300 | 0.654 | 0.517 | 0.586 | 0.629 | 0.651 | 0.660 |
| 600 | 0.469 | 0.425 | 0.450 | 0.463 | 0.469 | 0.471 |

### Convergence

At 300 K, as means over directions in W/(m K):

| Run | Wave vectors | Range of the constants (Å) | As particles | Between branches | Total |
| --- | --- | --- | --- | --- | --- |
| Main | 80 | 6.69 | 0.405 | 0.249 | 0.654 |
| Coarser mesh | 48 | 6.69 | 0.370 | 0.268 | 0.637 |
| Coarser mesh and shorter range | 48 | 5.54 | 0.323 | 0.266 | 0.589 |

The conductivity of S8 by mesh, at 300 K in W/(m K):

| Run | Wave vectors | Of those, on the line through Γ along the cell's longest repeat | Along that repeat | Along a | Along b | Along c | Mean | Largest share of the particle part in one mode and its images |
| --- | --- | --- | --- | --- | --- | --- | --- | --- |
| Main | 80 | 2 | 0.153 | 0.156 | 0.860 | 0.950 | 0.654 | 2% |
| Second run | 168 | 6 | 0.218 | 0.219 | 0.723 | 1.09 | 0.676 | 4% |
| Third run | 416 | 4 | 0.203 | 0.204 | 0.897 | 0.989 | 0.696 | 5% |

The bar below also uses the test against r²SCAN+rVV10 that was made for the thermal expansion, in which the potential's harmonic forces were 0.97 times DFT's, and its anharmonic ones 1.02 times.

The runs' differences give an error bar on the mean at 300 K. Where the finer mesh gives more, what a mesh misses is taken to go as its spacing. The particle part goes as the harmonic constants to the power 3.5, over the square of the cubic ones, and the coherence roughly as the root of the harmonic ones. Scaling each set to match DFT's forces gives the last two rows.

| Source | Arithmetic | Change (W/(m K)) |
| --- | --- | --- |
| Mesh, carried on to an endless one | (0.654 − 0.637)/(∛(80/48) − 1) | 0.092 |
| Range of the constants | 0.589 − 0.637 | −0.048 |
| The potential against DFT, in the particle part | 0.405 × (1.02²/0.97^3.5 − 1) | 0.064 |
| The potential against DFT, in the coherence | 0.249 × (1/√0.97 − 1) | 0.004 |

The root of the sum of their squares is 0.122 W/(m K).

A finite mesh misses the longest sound waves, and relaxation times treat collisions that keep the crystal momentum as if they resisted the flow. Both tend to make the value too low, and leaving out four-phonon scattering and defects makes it too high.

## The polymorph's values

At 300 K the mean is 0.65 ± 0.12 W/(m K). That bar is the mean's alone, and covers the mesh and the range of the third-order constants, and the potential's difference from DFT. It doesn't cover the harmonic supercell's size, four-phonon scattering, the shift of frequencies with temperature or defects, which may matter more.

At 300 K S8 conducts 0.156, 0.860 and 0.950 W/(m K) along its conventional axes a, b and c. Half of its particle part comes from mean free paths under 5.0 nm, and grains of 30 nm would bring the mean down to 0.586 W/(m K).

The main mesh of S8 misses the sound waves that run straight along the cell's longest repeat. It gives 0.153 W/(m K) that way at 300 K, against 0.218 on 168 wave vectors and 0.203 on 416 wave vectors, which include them, and the mean goes from 0.654 to 0.676 and 0.696. A mesh that is fine along that line and coarse across it can overstate those waves instead. The bar doesn't cover this, and the anisotropy and the course with temperature in that direction are no surer than these differences. The formula for the coherence counts beating within one layer, chain or molecular unit as flow, even where no force joins that unit to the next. So it can overstate the conductivity across weak bonds, and with it the mean, which the bar doesn't cover. With the force constants interpolated between the supercell's own wave vectors, S8 has imaginary modes down to 0.32i THz, which are left out of any sum that meets them. At q = (−1/2, −1/2, 0) in the conventional cell's reciprocal axes, interpolation gives 0.32i THz, and a supercell that holds that wave vector gives 0.34 THz. So that mode is an artefact of the interpolation. False softness tends to overstate the atoms' thermal motion, and makes other values that hang on the lowest modes less sure. In S8 47% of the rms force at 600 K isn't harmonic, so its values at that temperature and above are rough. For Te in S8 45% of the rms force isn't harmonic at 300 K, so that element's motion is rough from there. No separate long-range electric term is added to the phonons, so the splitting of longitudinal from transverse optical modes is missing at Γ and rough near it. The values are for a perfect crystal, and assume that the phase survives at each temperature.

## Warnings and later runs

These are from the report's output for this calculation, and apply here too.

The mesh misses the longest sound waves, which its part of the bar doesn't cover. The Lorentzian lines also overstate the terms between branches, most of all when hot.

Further known sources of error: the mesh of k-points or wave vectors.
